# The search for the structures of Tb2H5Cl

The nominal charges in Tb2H5Cl are Tb +3, H -1 and Cl -1. A search relaxed 36760 starts, in cells of up to 64 atoms, and found 2580 distinct states, numbered from the lowest. These energies come from a learned interatomic potential, not from DFT, and are for static structures at zero pressure. They are in meV per atom above the lowest state. A structure is given by its space group, its conventional cell in Å and degrees, and one atom of each site, with its Wyckoff position and fractional coordinates. Wave vectors and meshes refer to the primitive cell that was calculated, which isn't always the one printed. An atom's neighbours are those within 1.2 times the distance of its nearest, with each distance scaled by the two atoms' covalent radii, and any within the sum of those radii.

## The course of the search

Of the states, 10 lie within 5 meV/atom of the lowest, 18 within 10, 158 within 25, 537 within 50 and 1475 within 100. After the first search, 3 more lineages each began from starts of their own, and then all were merged. Before the merger the first search ended at 0.0 meV/atom, and the others at 0.0, 0.0 and 0.0. No start reached the lowest state directly: it came from changing or reordering another. Within 50 meV/atom of it, starts reached 537 states, 295 of them only once and 63 twice. By the Chao1 estimate about 678 more in that range were missed.

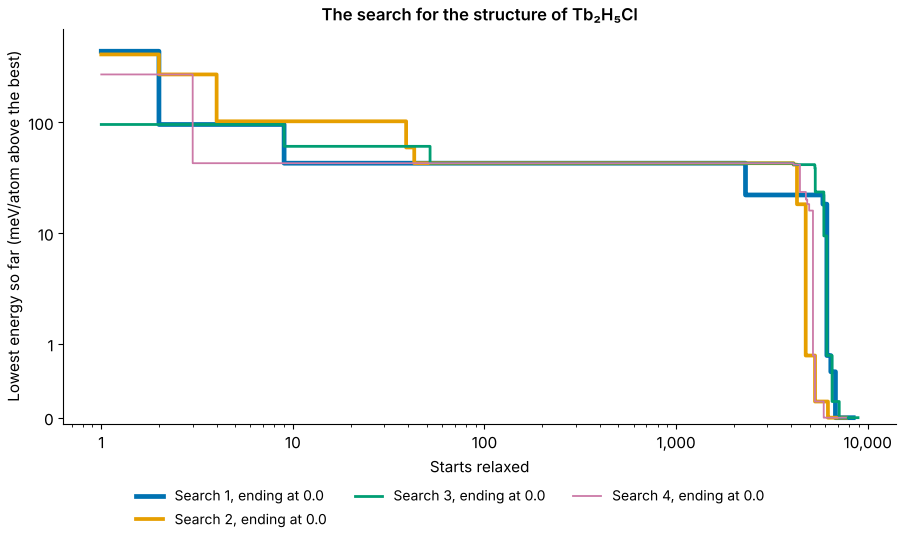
The lowest energy against the number of starts in 4 independent searches, which ended at 0.0, 0.0, 0.0 and 0.0 meV/atom above the lowest state. They were then merged, and 3,960 more starts, not shown, found nothing lower. The energy axis is linear up to 1 meV/atom and logarithmic above.

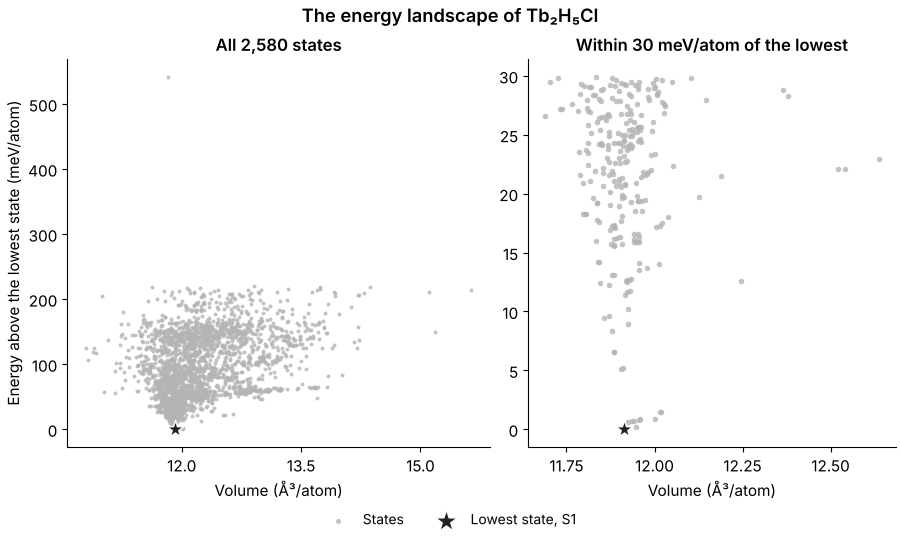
The energy and volume of the 2,580 states that the search relaxed fully, of which 254 lie within 30 meV/atom of the lowest. The lowest, S1, has space group P1 and 11.91 Å³/atom. Only the lower starts were followed to the end, so high states are under-counted.

## The low-lying structures

S1, with 48 atoms in the cell that was calculated:
P1; a 6.368, b 6.369, c 16.419, α 82.5, β 86.3, γ 60.0
Tb 0.500 0.801 0.600
Tb 0.501 0.934 0.200
Tb 0.833 0.400 0.800
Tb 0.834 0.536 0.399
Tb 0.165 0.467 0.600
Tb 0.166 0.601 0.200
Tb 0.499 0.067 0.800
Tb 0.502 0.198 0.399
Tb 0.834 0.132 0.600
Tb 0.834 0.266 0.200
Tb 0.166 0.734 0.800
Tb 0.164 0.868 0.399
H 0.500 0.466 0.603
H 0.842 0.466 0.537
H 0.832 0.589 0.261
H 0.834 0.874 0.379
H 0.485 0.892 0.336
H 0.526 0.842 0.463
H 0.492 0.757 0.739
H 0.834 0.931 0.209
H 0.828 0.462 0.664
H 0.499 0.405 0.784
H 0.166 0.128 0.616
H 0.478 0.168 0.537
H 0.509 0.240 0.261
H 0.500 0.530 0.410
H 0.178 0.540 0.336
H 0.145 0.539 0.463
H 0.171 0.413 0.739
H 0.500 0.594 0.219
H 0.516 0.100 0.664
H 0.166 0.071 0.789
H 0.833 0.807 0.581
H 0.180 0.830 0.537
H 0.160 0.912 0.261
H 0.167 0.195 0.417
H 0.837 0.233 0.336
H 0.829 0.157 0.463
H 0.836 0.092 0.739
H 0.167 0.260 0.220
H 0.155 0.774 0.664
H 0.833 0.740 0.779
Cl 0.834 0.633 0.091
Cl 0.502 0.696 0.909
Cl 0.497 0.307 0.091
Cl 0.164 0.367 0.909
Cl 0.171 0.971 0.091
Cl 0.831 0.029 0.909
Tb has 10 or 11 H/Cl at 2.12–2.78 Å.
Volume 11.91 Å³/atom. Energy 0.0 meV/atom.
By those neighbours, the Tb polyhedra share edges and faces with one another and form sheets. All the bonds between cations and anions together form sheets.

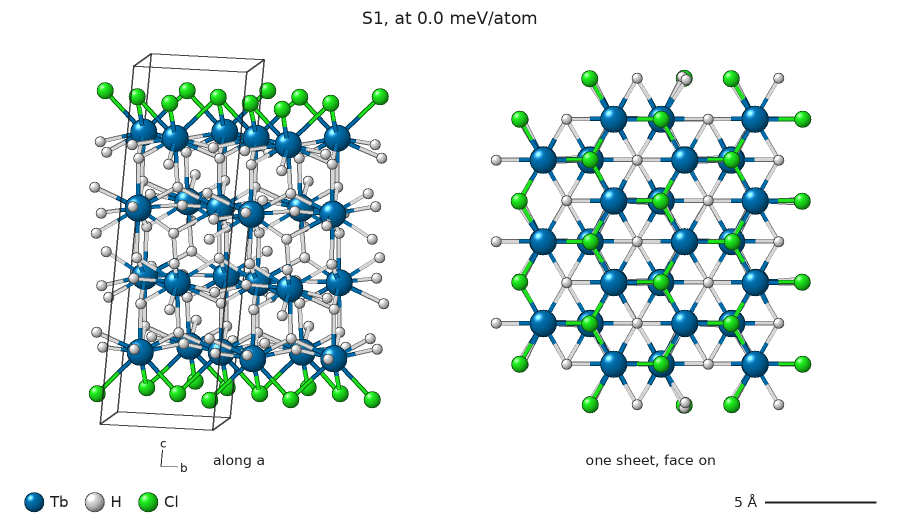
S1, at 0.0 meV/atom, seen along a (left) and as one sheet, face on (right), with its conventional cell outlined.

S2, with 48 atoms in the cell that was calculated:
P3; a 6.369, b 6.369, c 16.326, α 90.0, β 90.0, γ 120.0
Tb 3d 0.667 0.001 0.701
Tb 3d 0.000 0.333 0.299
Tb 3d 0.667 0.001 0.100
Tb 3d 0.997 0.333 0.900
H 3d 0.992 0.334 0.761
H 3d 0.987 0.336 0.164
H 1a 0.000 0.000 0.721
H 1a 0.000 0.000 0.287
H 3d 0.015 0.328 0.037
H 3d 0.669 0.987 0.836
H 1a 0.000 0.000 0.113
H 3d 0.664 0.024 0.963
H 1a 0.000 0.000 0.916
H 3d 0.668 0.994 0.238
H 1b 0.333 0.667 0.720
H 1b 0.333 0.667 0.284
H 1b 0.333 0.667 0.106
H 1b 0.333 0.667 0.912
H 1c 0.667 0.333 0.709
H 1c 0.667 0.333 0.278
H 1c 0.667 0.333 0.080
H 1c 0.667 0.333 0.878
Cl 3d 0.004 0.333 0.592
Cl 3d 0.666 0.002 0.408
Tb has 10 or 11 H/Cl at 2.12–2.78 Å.
Volume 11.95 Å³/atom. Energy +0.2 meV/atom.
By those neighbours, the Tb polyhedra share edges and faces with one another and form sheets. All the bonds between cations and anions together form sheets.

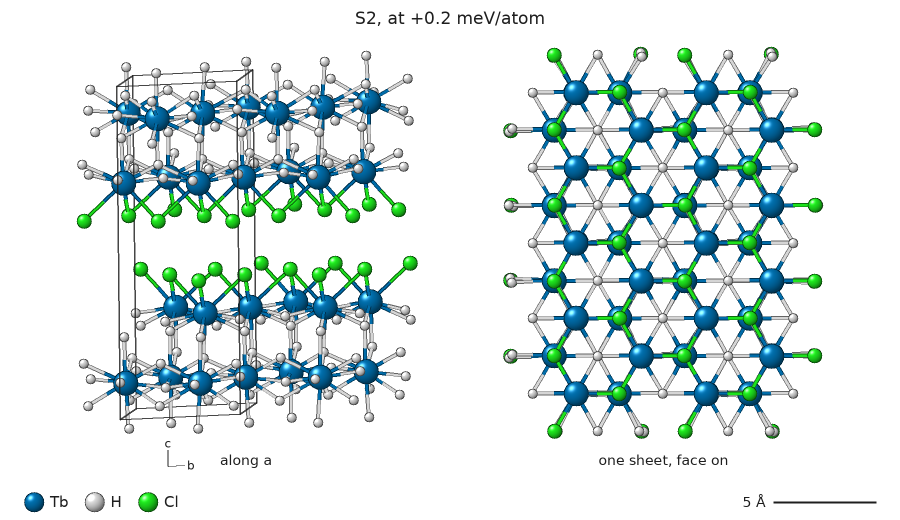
S2, at +0.2 meV/atom, seen along a (left) and as one sheet, face on (right), with its conventional cell outlined.

S3, with 16 atoms in the cell that was calculated:
R-3m; a 3.679, b 3.679, c 48.843, α 90.0, β 90.0, γ 120.0
Tb 6c 0.667 0.333 0.900
Tb 6c 0.333 0.667 0.966
H 6c 0.000 0.000 0.906
H 6c 0.333 0.667 0.920
H 6c 0.667 0.333 0.721
H 6c 0.667 0.333 0.679
H 6c 0.000 0.000 0.967
Cl 6c 0.333 0.667 0.864
Tb has 10 or 11 H/Cl at 2.12–2.77 Å.
Volume 11.93 Å³/atom. Energy +0.6 meV/atom.
By those neighbours, the Tb polyhedra share edges and faces with one another and form sheets. All the bonds between cations and anions together form sheets.

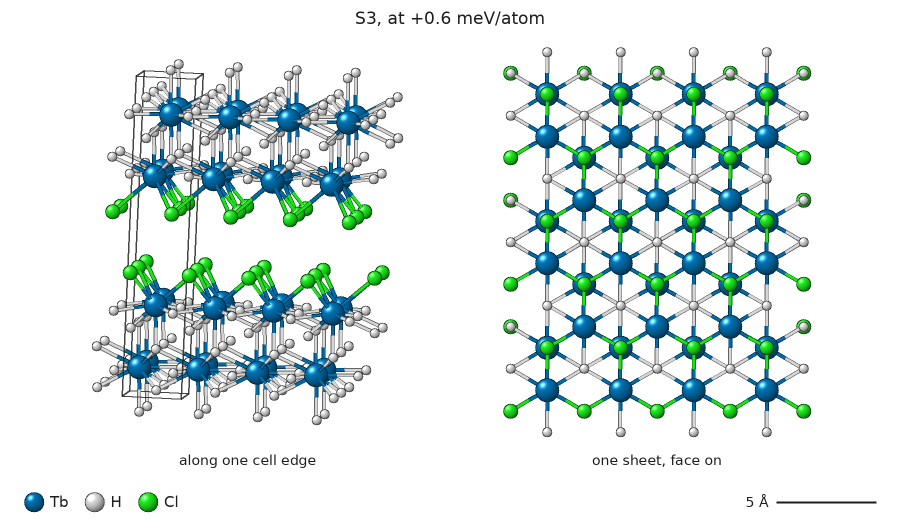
S3, at +0.6 meV/atom, seen along one cell edge (left) and as one sheet, face on (right), with its smallest cell outlined.

S4, with 64 atoms in the cell that was calculated:
P1; a 3.679, b 3.679, c 65.168, α 90.0, β 90.0, γ 60.0
Tb 0.122 0.955 0.075
Tb 0.454 0.289 0.175
Tb 0.120 0.957 0.225
Tb 0.457 0.287 0.025
Tb 0.119 0.959 0.325
Tb 0.138 0.957 0.425
Tb 0.805 0.623 0.475
Tb 0.452 0.292 0.275
Tb 0.803 0.622 0.575
Tb 0.789 0.621 0.675
Tb 0.454 0.287 0.725
Tb 0.138 0.956 0.525
Tb 0.452 0.286 0.825
Tb 0.459 0.286 0.925
Tb 0.124 0.953 0.975
Tb 0.786 0.620 0.775
H 0.456 0.288 0.060
H 0.454 0.290 0.209
H 0.789 0.621 0.071
H 0.788 0.622 0.180
H 0.453 0.291 0.241
H 0.123 0.954 0.041
H 0.786 0.623 0.226
H 0.124 0.954 0.009
H 0.790 0.621 0.024
H 0.121 0.956 0.191
H 0.452 0.292 0.310
H 0.139 0.957 0.459
H 0.785 0.626 0.321
H 0.471 0.290 0.429
H 0.138 0.956 0.491
H 0.119 0.959 0.291
H 0.472 0.290 0.476
H 0.119 0.958 0.260
H 0.786 0.625 0.275
H 0.805 0.624 0.441
H 0.137 0.956 0.560
H 0.788 0.620 0.709
H 0.469 0.289 0.571
H 0.123 0.954 0.679
H 0.787 0.620 0.740
H 0.804 0.622 0.541
H 0.121 0.954 0.725
H 0.805 0.622 0.510
H 0.471 0.289 0.525
H 0.456 0.287 0.690
H 0.785 0.619 0.810
H 0.458 0.286 0.959
H 0.119 0.952 0.821
H 0.792 0.619 0.929
H 0.457 0.287 0.990
H 0.452 0.286 0.791
H 0.791 0.620 0.975
H 0.453 0.287 0.759
H 0.119 0.953 0.774
H 0.125 0.953 0.940
Cl 0.455 0.288 0.102
Cl 0.122 0.955 0.148
Cl 0.452 0.293 0.353
Cl 0.805 0.624 0.398
Cl 0.135 0.955 0.603
Cl 0.457 0.287 0.648
Cl 0.785 0.619 0.852
Cl 0.126 0.952 0.898
Tb has 10 or 11 H/Cl at 2.12–2.77 Å.
Volume 11.94 Å³/atom. Energy +0.7 meV/atom.
By those neighbours, the Tb polyhedra share edges and faces with one another and form sheets. All the bonds between cations and anions together form sheets.

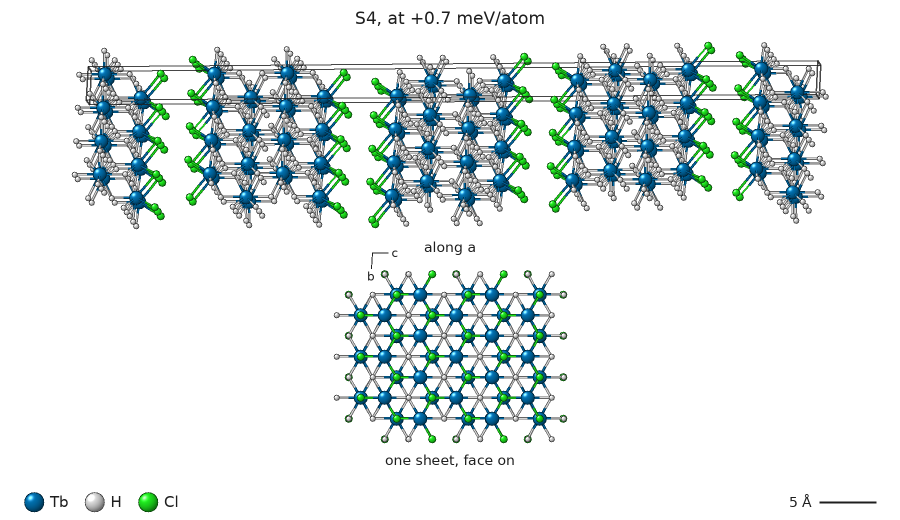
S4, at +0.7 meV/atom, seen along a (above) and as one sheet, face on (below), with its conventional cell outlined.

S5, with 64 atoms in the cell that was calculated:
Cc; a 6.372, b 3.679, c 65.246, α 90.0, β 91.9, γ 90.0
Tb 4a 0.516 0.256 0.925
Tb 4a 0.319 0.737 0.825
Tb 4a 0.468 0.237 0.775
Tb 4a 0.366 0.758 0.975
Tb 4a 0.434 0.237 0.675
Tb 4a 0.900 0.739 0.575
Tb 4a 0.550 0.740 0.525
Tb 4a 0.284 0.737 0.725
H 4a 0.354 0.756 0.940
H 4a 0.307 0.737 0.791
H 4a 0.684 0.756 0.929
H 4a 0.651 0.737 0.821
H 4a 0.296 0.737 0.759
H 4a 0.527 0.257 0.959
H 4a 0.635 0.737 0.775
H 4a 0.538 0.258 0.991
H 4a 0.700 0.758 0.976
H 4a 0.480 0.237 0.810
H 4a 0.272 0.737 0.690
H 4a 0.889 0.740 0.541
H 4a 0.602 0.737 0.679
H 4a 0.232 0.739 0.571
H 4a 0.878 0.741 0.510
H 4a 0.445 0.237 0.709
H 4a 0.217 0.740 0.525
H 4a 0.456 0.237 0.741
H 4a 0.618 0.737 0.725
H 4a 0.562 0.740 0.560
Cl 4a 0.340 0.755 0.898
Cl 4a 0.495 0.237 0.852
Cl 4a 0.258 0.737 0.648
Cl 4a 0.576 0.739 0.602
Tb has 10 or 11 H/Cl at 2.12–2.77 Å.
Volume 11.94 Å³/atom. Energy +0.7 meV/atom.
By those neighbours, the Tb polyhedra share edges and faces with one another and form sheets. All the bonds between cations and anions together form sheets.

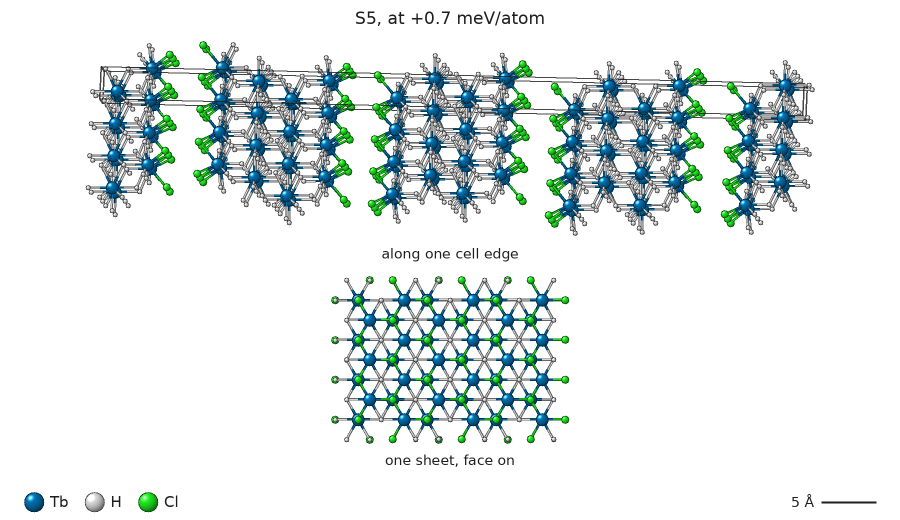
S5, at +0.7 meV/atom, seen along one cell edge (above) and as one sheet, face on (below), with its smallest cell outlined.

S6, with 64 atoms in the cell that was calculated:
P1; a 3.679, b 3.679, c 65.314, α 90.0, β 88.4, γ 60.0
Tb 0.372 0.875 0.074
Tb 0.644 0.243 0.175
Tb 0.278 0.925 0.225
Tb 0.737 0.192 0.025
Tb 0.211 0.957 0.325
Tb 0.467 0.326 0.425
Tb 0.100 0.009 0.475
Tb 0.578 0.274 0.275
Tb 0.034 0.041 0.575
Tb 0.290 0.406 0.675
Tb 0.924 0.089 0.725
Tb 0.400 0.358 0.525
Tb 0.859 0.121 0.825
Tb 0.800 0.160 0.925
Tb 0.436 0.843 0.974
Tb 0.224 0.438 0.775
H 0.715 0.203 0.059
H 0.622 0.254 0.209
H 0.041 0.540 0.070
H 0.974 0.578 0.179
H 0.601 0.264 0.240
H 0.394 0.864 0.040
H 0.944 0.592 0.225
H 0.414 0.854 0.009
H 0.071 0.526 0.024
H 0.301 0.915 0.190
H 0.234 0.946 0.291
H 0.444 0.337 0.459
H 0.880 0.623 0.320
H 0.798 0.661 0.429
H 0.423 0.347 0.491
H 0.554 0.286 0.309
H 0.766 0.676 0.475
H 0.255 0.936 0.259
H 0.912 0.608 0.274
H 0.123 0.998 0.440
H 0.377 0.369 0.560
H 0.268 0.417 0.709
H 0.703 0.706 0.571
H 0.621 0.741 0.679
H 0.247 0.427 0.741
H 0.056 0.030 0.541
H 0.590 0.755 0.726
H 0.077 0.020 0.509
H 0.734 0.691 0.524
H 0.947 0.078 0.690
H 0.202 0.449 0.810
H 0.779 0.171 0.958
H 0.528 0.786 0.821
H 0.131 0.494 0.929
H 0.759 0.182 0.990
H 0.881 0.110 0.791
H 0.102 0.510 0.975
H 0.901 0.099 0.759
H 0.558 0.771 0.775
H 0.458 0.831 0.940
Cl 0.687 0.217 0.102
Cl 0.328 0.901 0.148
Cl 0.526 0.300 0.352
Cl 0.152 0.984 0.398
Cl 0.349 0.383 0.602
Cl 0.975 0.064 0.648
Cl 0.175 0.463 0.852
Cl 0.485 0.817 0.897
Tb has 10 or 11 H/Cl at 2.12–2.77 Å.
Volume 11.96 Å³/atom. Energy +0.8 meV/atom.
By those neighbours, the Tb polyhedra share edges and faces with one another and form sheets. All the bonds between cations and anions together form sheets.

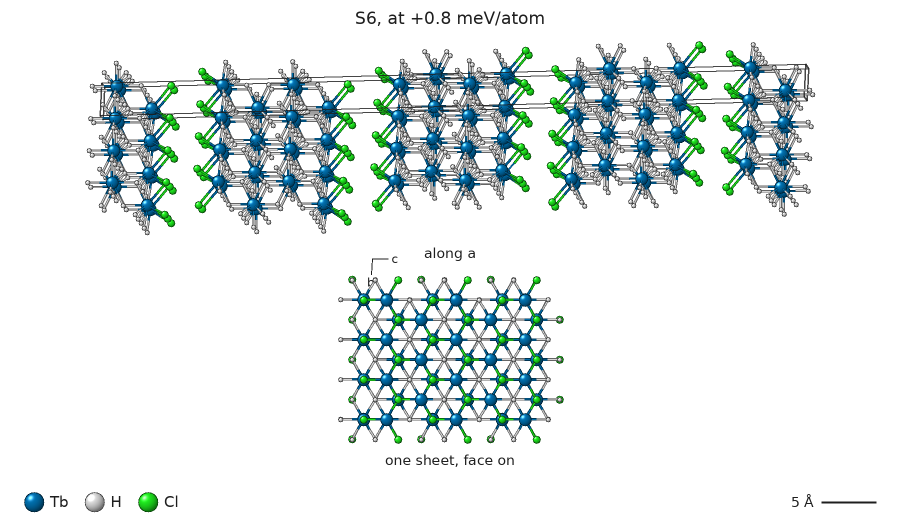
S6, at +0.8 meV/atom, seen along a (above) and as one sheet, face on (below), with its conventional cell outlined.

S7, with 16 atoms in the cell that was calculated:
P-3m1; a 3.679, b 3.679, c 16.326, α 90.0, β 90.0, γ 120.0
Tb 2d 0.667 0.333 0.400
Tb 2d 0.667 0.333 0.799
H 2c 0.000 0.000 0.402
H 2d 0.333 0.667 0.462
H 2d 0.333 0.667 0.739
H 2d 0.667 0.333 0.664
H 2c 0.000 0.000 0.783
Cl 2d 0.333 0.667 0.908
Tb has 10 or 11 H/Cl at 2.12–2.77 Å.
Volume 11.96 Å³/atom. Energy +0.8 meV/atom.
By those neighbours, the Tb polyhedra share edges and faces with one another and form sheets. All the bonds between cations and anions together form sheets.

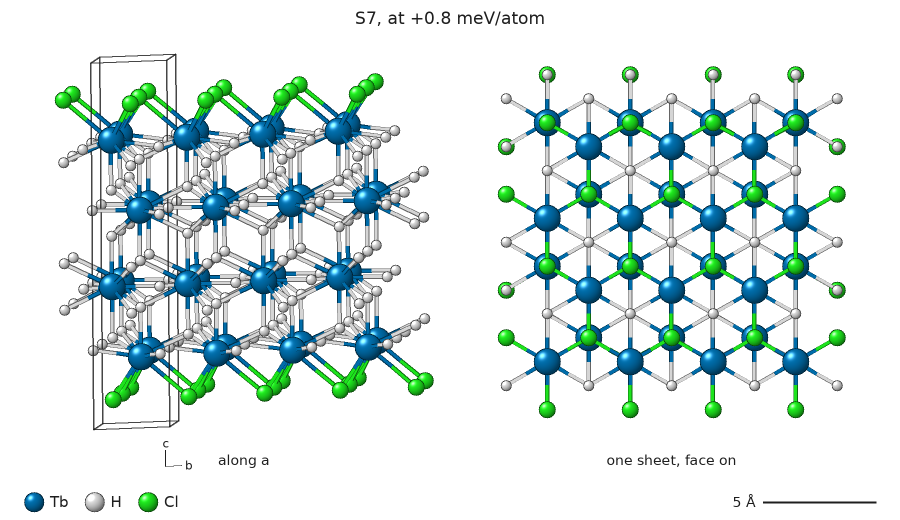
S7, at +0.8 meV/atom, seen along a (left) and as one sheet, face on (right), with its conventional cell outlined.

S8, with 48 atoms in the cell that was calculated:
P1; a 6.365, b 6.370, c 16.429, α 88.2, β 86.6, γ 60.0
Tb 0.351 0.664 0.298
Tb 0.109 0.667 0.702
Tb 0.412 0.667 0.900
Tb 0.383 0.995 0.100
Tb 0.684 0.997 0.298
Tb 0.442 0.000 0.702
Tb 0.746 0.998 0.900
Tb 0.715 0.334 0.100
Tb 0.016 0.332 0.298
Tb 0.776 0.333 0.702
Tb 0.077 0.333 0.900
Tb 0.045 0.665 0.100
H 0.369 0.990 0.237
H 0.076 0.663 0.837
H 0.020 0.998 0.278
H 0.772 0.666 0.723
H 0.381 0.013 0.963
H 0.357 0.667 0.163
H 0.081 0.999 0.886
H 0.417 0.662 0.037
H 0.050 0.998 0.083
H 0.105 0.325 0.763
H 0.692 0.340 0.237
H 0.437 0.987 0.837
H 0.353 0.331 0.279
H 0.107 0.000 0.714
H 0.742 0.311 0.963
H 0.707 0.011 0.163
H 0.413 0.332 0.895
H 0.721 0.975 0.037
H 0.383 0.332 0.087
H 0.425 0.669 0.763
H 0.019 0.664 0.237
H 0.751 0.349 0.837
H 0.685 0.664 0.289
H 0.440 0.333 0.717
H 0.083 0.672 0.963
H 0.050 0.317 0.163
H 0.742 0.666 0.920
H 0.033 0.358 0.037
H 0.711 0.665 0.121
H 0.769 0.005 0.763
Cl 0.004 0.664 0.406
Cl 0.123 0.336 0.594
Cl 0.330 0.001 0.406
Cl 0.462 0.665 0.594
Cl 0.667 0.327 0.406
Cl 0.791 0.998 0.594
Tb has 10 or 11 H/Cl at 2.12–2.78 Å.
Volume 12.00 Å³/atom. Energy +0.9 meV/atom.
By those neighbours, the Tb polyhedra share edges and faces with one another and form sheets. All the bonds between cations and anions together form sheets.

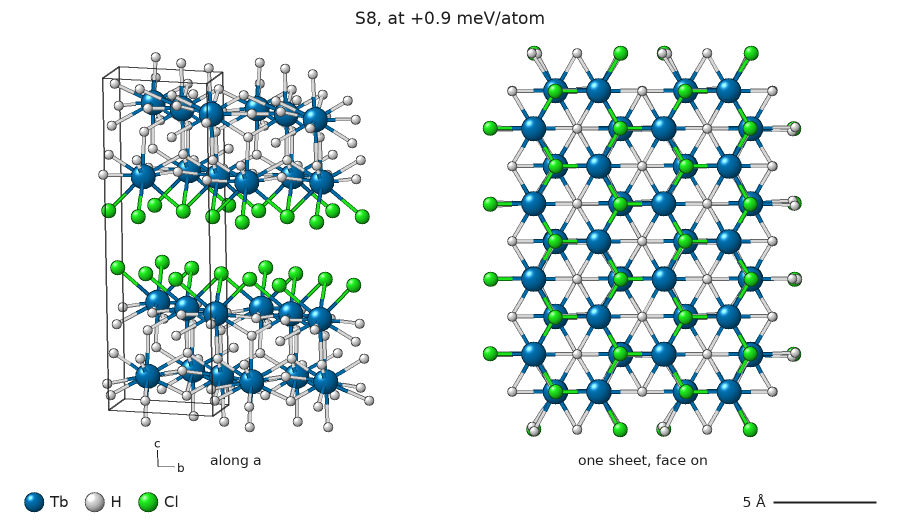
S8, at +0.9 meV/atom, seen along a (left) and as one sheet, face on (right), with its conventional cell outlined.

S9, with 16 atoms in the cell that was calculated:
P-1; a 3.678, b 3.678, c 16.431, α 87.4, β 87.3, γ 60.0
Tb 2i 0.875 0.374 0.202
Tb 2i 0.181 0.680 0.400
H 2i 0.200 0.699 0.262
H 2i 0.856 0.355 0.337
H 2i 0.460 0.962 0.781
H 2i 0.161 0.662 0.537
H 2i 0.514 0.013 0.402
Cl 2i 0.224 0.722 0.094
Tb has 10 or 11 H/Cl at 2.12–2.77 Å.
Volume 12.02 Å³/atom. Energy +1.5 meV/atom.
By those neighbours, the Tb polyhedra share edges and faces with one another and form sheets. All the bonds between cations and anions together form sheets.

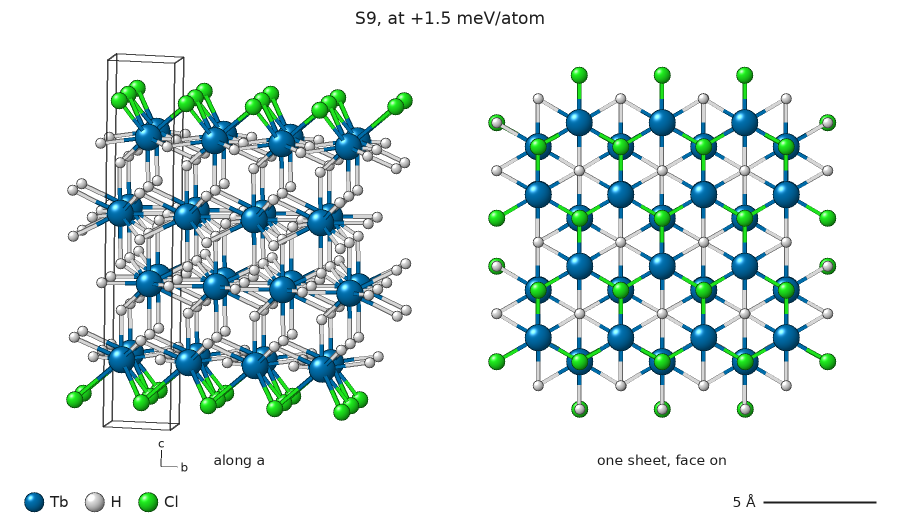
S9, at +1.5 meV/atom, seen along a (left) and as one sheet, face on (right), with its conventional cell outlined.

S10, with 16 atoms in the cell that was calculated:
C2/m; a 6.368, b 3.680, c 16.445, α 90.0, β 94.0, γ 90.0
Tb 4i 0.113 0.000 0.702
Tb 4i 0.816 0.000 0.900
H 4i 0.791 0.000 0.762
H 4i 0.138 0.000 0.837
H 4i 0.550 0.000 0.281
H 4i 0.840 0.000 0.037
H 4i 0.483 0.000 0.902
Cl 4i 0.760 0.000 0.594
Tb has 10 or 11 H/Cl at 2.12–2.77 Å.
Volume 12.02 Å³/atom. Energy +1.5 meV/atom.
By those neighbours, the Tb polyhedra share edges and faces with one another and form sheets. All the bonds between cations and anions together form sheets.

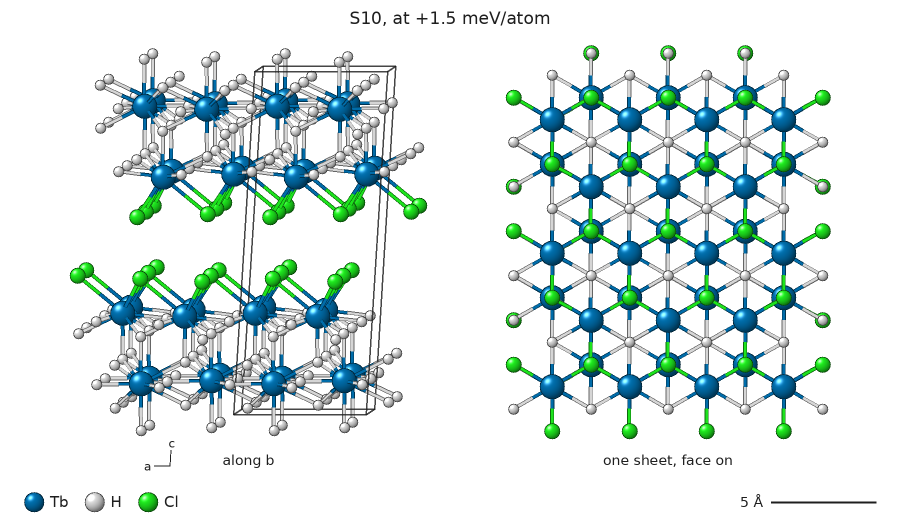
S10, at +1.5 meV/atom, seen along b (left) and as one sheet, face on (right), with its conventional cell outlined.

S11, with 64 atoms in the cell that was calculated:
P1; a 3.676, b 3.676, c 65.134, α 88.4, β 88.4, γ 60.0
Tb 0.986 0.975 0.927
Tb 0.694 0.675 0.826
Tb 0.045 0.024 0.776
Tb 0.636 0.626 0.977
Tb 0.078 0.056 0.676
Tb 0.107 0.096 0.576
Tb 0.456 0.446 0.526
Tb 0.728 0.706 0.726
Tb 0.489 0.479 0.426
Tb 0.520 0.514 0.325
Tb 0.870 0.863 0.276
Tb 0.139 0.129 0.475
Tb 0.903 0.894 0.177
Tb 0.601 0.595 0.077
Tb 0.951 0.944 0.027
Tb 0.553 0.545 0.226
H 0.648 0.637 0.942
H 0.706 0.685 0.792
H 0.318 0.307 0.931
H 0.362 0.343 0.822
H 0.717 0.695 0.760
H 0.975 0.964 0.961
H 0.378 0.357 0.775
H 0.963 0.955 0.992
H 0.302 0.293 0.977
H 0.033 0.013 0.811
H 0.740 0.718 0.691
H 0.118 0.107 0.542
H 0.410 0.388 0.680
H 0.775 0.764 0.571
H 0.128 0.117 0.510
H 0.067 0.045 0.710
H 0.790 0.779 0.525
H 0.056 0.035 0.741
H 0.395 0.373 0.726
H 0.445 0.434 0.560
H 0.150 0.141 0.441
H 0.531 0.524 0.291
H 0.821 0.811 0.430
H 0.188 0.182 0.321
H 0.542 0.534 0.260
H 0.477 0.468 0.459
H 0.203 0.196 0.276
H 0.467 0.457 0.491
H 0.805 0.796 0.476
H 0.858 0.852 0.310
H 0.231 0.223 0.192
H 0.612 0.606 0.043
H 0.567 0.558 0.185
H 0.269 0.263 0.073
H 0.623 0.616 0.011
H 0.892 0.884 0.210
H 0.285 0.278 0.026
H 0.881 0.874 0.241
H 0.218 0.211 0.230
H 0.939 0.933 0.062
Cl 0.662 0.651 0.899
Cl 0.018 0.999 0.853
Cl 0.754 0.732 0.648
Cl 0.431 0.420 0.603
Cl 0.164 0.154 0.398
Cl 0.844 0.838 0.353
Cl 0.245 0.237 0.150
Cl 0.925 0.919 0.104
Tb has 10 or 11 H/Cl at 2.12–2.78 Å (uncounted ones from 2.61).
Volume 11.90 Å³/atom. Energy +5.1 meV/atom.
By those neighbours, the Tb polyhedra share corners, edges and faces with one another and form sheets. All the bonds between cations and anions together form sheets.

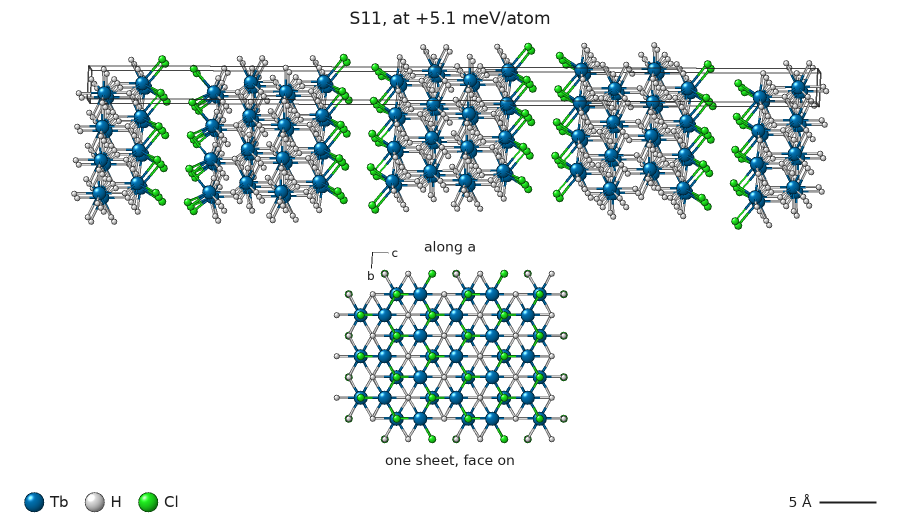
S11, at +5.1 meV/atom, seen along a (above) and as one sheet, face on (below), with its conventional cell outlined.

S12, with 64 atoms in the cell that was calculated:
P1; a 3.676, b 3.676, c 65.171, α 88.4, β 90.0, γ 60.0
Tb 0.564 0.295 0.925
Tb 0.205 0.032 0.825
Tb 0.523 0.399 0.775
Tb 0.246 0.930 0.975
Tb 0.492 0.465 0.676
Tb 0.121 0.205 0.576
Tb 0.438 0.571 0.526
Tb 0.174 0.099 0.725
Tb 0.405 0.638 0.426
Tb 0.041 0.379 0.325
Tb 0.358 0.744 0.275
Tb 0.088 0.271 0.476
Tb 0.324 0.808 0.175
Tb 0.278 0.867 0.075
Tb 0.595 0.232 0.025
Tb 0.008 0.443 0.225
H 0.235 0.951 0.940
H 0.194 0.055 0.791
H 0.898 0.625 0.929
H 0.870 0.701 0.820
H 0.185 0.076 0.759
H 0.574 0.273 0.959
H 0.856 0.732 0.775
H 0.584 0.253 0.991
H 0.913 0.596 0.976
H 0.534 0.375 0.809
H 0.162 0.126 0.685
H 0.110 0.227 0.542
H 0.831 0.789 0.691
H 0.786 0.874 0.572
H 0.099 0.248 0.510
H 0.503 0.443 0.709
H 0.771 0.904 0.525
H 0.512 0.422 0.740
H 0.842 0.763 0.729
H 0.449 0.548 0.561
H 0.076 0.295 0.441
H 0.030 0.401 0.291
H 0.739 0.969 0.430
H 0.706 0.048 0.321
H 0.019 0.421 0.260
H 0.416 0.615 0.460
H 0.691 0.078 0.275
H 0.426 0.594 0.491
H 0.755 0.938 0.476
H 0.369 0.722 0.310
H 0.996 0.465 0.190
H 0.267 0.888 0.041
H 0.659 0.139 0.179
H 0.943 0.537 0.071
H 0.256 0.908 0.010
H 0.336 0.786 0.209
H 0.928 0.565 0.025
H 0.346 0.766 0.241
H 0.674 0.109 0.226
H 0.606 0.210 0.060
Cl 0.222 0.979 0.898
Cl 0.547 0.347 0.852
Cl 0.816 0.817 0.649
Cl 0.463 0.520 0.603
Cl 0.062 0.323 0.398
Cl 0.383 0.694 0.352
Cl 0.982 0.492 0.148
Cl 0.620 0.183 0.103
Tb has 10 or 11 H/Cl at 2.12–2.78 Å (uncounted ones from 2.61).
Volume 11.91 Å³/atom. Energy +5.2 meV/atom.
By those neighbours, the Tb polyhedra share corners, edges and faces with one another and form sheets. All the bonds between cations and anions together form sheets.

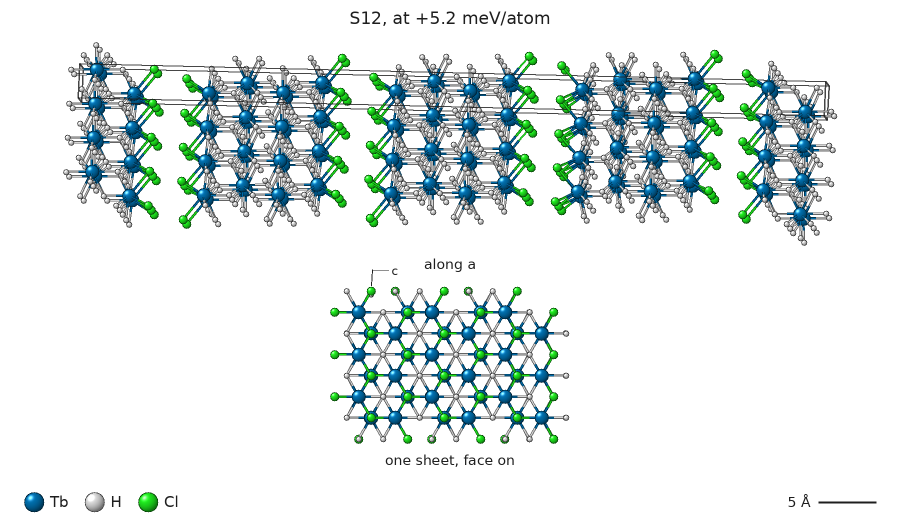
S12, at +5.2 meV/atom, seen along a (above) and as one sheet, face on (below), with its conventional cell outlined.

S13, with 48 atoms in the cell that was calculated:
P1; a 3.675, b 3.675, c 48.819, α 87.8, β 87.9, γ 60.0
Tb 0.837 0.848 0.233
Tb 0.150 0.161 0.297
Tb 0.883 0.877 0.099
Tb 0.238 0.232 0.032
Tb 0.719 0.725 0.565
Tb 0.365 0.368 0.631
Tb 0.106 0.116 0.431
Tb 0.795 0.806 0.364
Tb 0.282 0.275 0.899
Tb 0.927 0.920 0.965
Tb 0.326 0.319 0.765
Tb 0.679 0.676 0.698
H 0.823 0.835 0.277
H 0.498 0.508 0.252
H 0.552 0.546 0.094
H 0.898 0.892 0.054
H 0.912 0.905 0.011
H 0.482 0.493 0.303
H 0.167 0.178 0.244
H 0.810 0.821 0.318
H 0.223 0.217 0.079
H 0.572 0.565 0.032
H 0.379 0.385 0.585
H 0.705 0.709 0.610
H 0.780 0.790 0.410
H 0.121 0.132 0.385
H 0.135 0.146 0.343
H 0.032 0.034 0.632
H 0.050 0.057 0.570
H 0.692 0.693 0.652
H 0.441 0.451 0.425
H 0.462 0.472 0.364
H 0.942 0.935 0.919
H 0.267 0.260 0.944
H 0.994 0.987 0.759
H 0.340 0.335 0.720
H 0.352 0.350 0.677
H 0.593 0.587 0.966
H 0.614 0.607 0.904
H 0.253 0.247 0.986
H 0.665 0.659 0.745
H 0.013 0.009 0.698
Cl 0.516 0.527 0.196
Cl 0.205 0.199 0.136
Cl 0.397 0.405 0.528
Cl 0.761 0.770 0.467
Cl 0.961 0.954 0.862
Cl 0.647 0.639 0.801
Tb has 10 or 11 H/Cl at 2.12–2.78 Å (uncounted ones from 2.61).
Volume 11.88 Å³/atom. Energy +6.6 meV/atom.
By those neighbours, the Tb polyhedra share corners, edges and faces with one another and form sheets. All the bonds between cations and anions together form sheets.

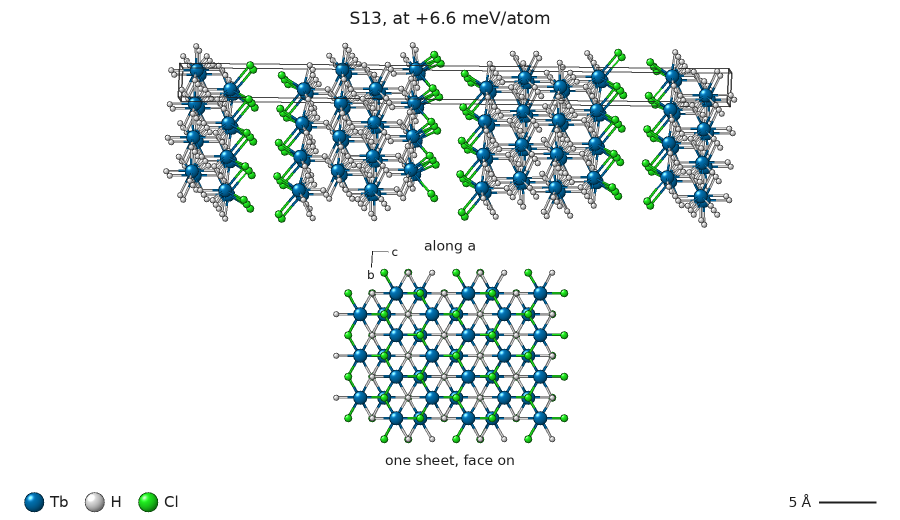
S13, at +6.6 meV/atom, seen along a (above) and as one sheet, face on (below), with its conventional cell outlined.

S14, with 48 atoms in the cell that was calculated:
P1; a 3.675, b 3.675, c 48.827, α 90.0, β 92.1, γ 120.0
Tb 0.171 0.110 0.766
Tb 0.792 0.420 0.700
Tb 0.278 0.168 0.900
Tb 0.657 0.857 0.966
Tb 0.272 0.673 0.434
Tb 0.895 0.983 0.368
Tb 0.704 0.378 0.568
Tb 0.080 0.065 0.633
Tb 0.745 0.900 0.100
Tb 0.368 0.212 0.033
Tb 0.808 0.938 0.234
Tb 0.185 0.627 0.301
H 0.823 0.436 0.746
H 0.140 0.094 0.721
H 0.948 0.503 0.905
H 0.309 0.183 0.945
H 0.337 0.197 0.987
H 0.459 0.754 0.700
H 0.500 0.775 0.761
H 0.111 0.080 0.678
H 0.625 0.842 0.920
H 0.990 0.524 0.967
H 0.926 0.999 0.414
H 0.242 0.657 0.389
H 0.383 0.717 0.587
H 0.733 0.391 0.612
H 0.761 0.405 0.654
H 0.561 0.317 0.367
H 0.602 0.338 0.429
H 0.215 0.643 0.347
H 0.045 0.048 0.579
H 0.417 0.733 0.638
H 0.398 0.226 0.080
H 0.715 0.885 0.055
H 0.478 0.273 0.239
H 0.837 0.953 0.279
H 0.865 0.967 0.322
H 0.034 0.545 0.033
H 0.075 0.565 0.095
H 0.688 0.872 0.012
H 0.155 0.611 0.254
H 0.518 0.294 0.301
Cl 0.862 0.456 0.803
Cl 0.587 0.822 0.863
Cl 0.964 0.018 0.471
Cl 0.346 0.699 0.532
Cl 0.435 0.245 0.137
Cl 0.118 0.592 0.197
Tb has 10 or 11 H/Cl at 2.12–2.78 Å (uncounted ones from 2.61).
Volume 11.89 Å³/atom. Energy +6.6 meV/atom.
By those neighbours, the Tb polyhedra share corners, edges and faces with one another and form sheets. All the bonds between cations and anions together form sheets.

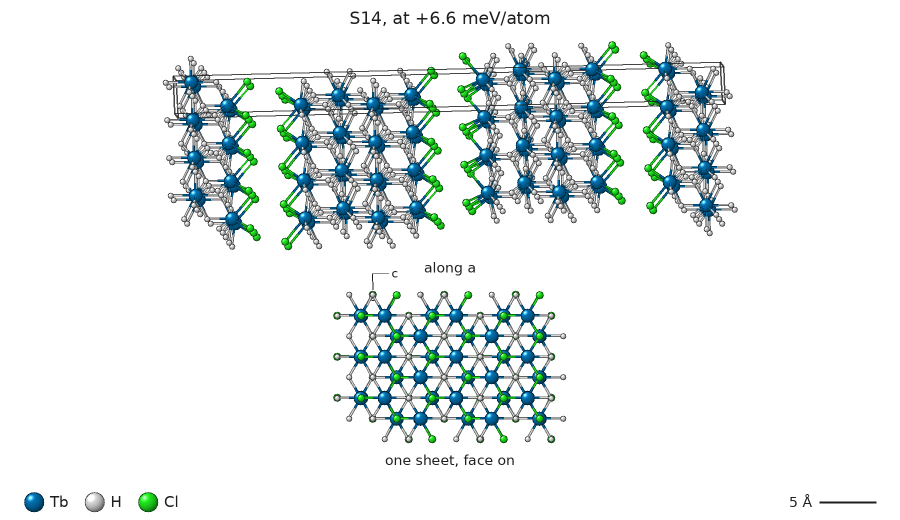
S14, at +6.6 meV/atom, seen along a (above) and as one sheet, face on (below), with its conventional cell outlined.

S15, with 48 atoms in the cell that was calculated:
P1; a 3.674, b 3.674, c 48.814, α 90.0, β 87.9, γ 60.0
Tb 0.155 0.897 0.233
Tb 0.777 0.586 0.300
Tb 0.262 0.840 0.099
Tb 0.641 0.150 0.033
Tb 0.268 0.332 0.565
Tb 0.892 0.019 0.631
Tb 0.690 0.627 0.431
Tb 0.401 0.272 0.364
Tb 0.730 0.104 0.899
Tb 0.353 0.793 0.965
Tb 0.806 0.061 0.765
Tb 0.182 0.374 0.699
H 0.808 0.570 0.253
H 0.124 0.912 0.278
H 0.932 0.505 0.094
H 0.293 0.825 0.054
H 0.322 0.810 0.012
H 0.437 0.255 0.309
H 0.484 0.232 0.239
H 0.096 0.926 0.320
H 0.609 0.167 0.079
H 0.974 0.484 0.032
H 0.922 0.005 0.585
H 0.239 0.346 0.610
H 0.371 0.287 0.410
H 0.720 0.613 0.386
H 0.747 0.600 0.344
H 0.558 0.686 0.632
H 0.598 0.667 0.570
H 0.211 0.359 0.652
H 0.027 0.959 0.426
H 0.064 0.941 0.370
H 0.384 0.777 0.919
H 0.700 0.119 0.944
H 0.476 0.726 0.760
H 0.835 0.047 0.720
H 0.862 0.034 0.678
H 0.019 0.460 0.966
H 0.060 0.439 0.904
H 0.672 0.134 0.986
H 0.152 0.388 0.745
H 0.515 0.707 0.698
Cl 0.846 0.551 0.196
Cl 0.570 0.186 0.136
Cl 0.959 0.987 0.528
Cl 0.333 0.305 0.467
Cl 0.421 0.759 0.862
Cl 0.115 0.406 0.802
Tb has 10 or 11 H/Cl at 2.12–2.77 Å (uncounted ones from 2.72).
Volume 11.88 Å³/atom. Energy +8.3 meV/atom.
By those neighbours, the Tb polyhedra share corners, edges and faces with one another and form sheets. All the bonds between cations and anions together form sheets.

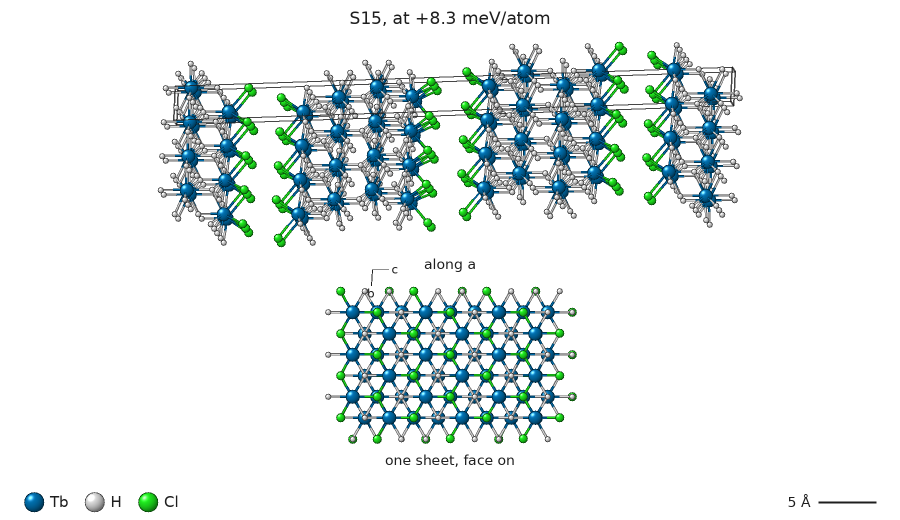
S15, at +8.3 meV/atom, seen along a (above) and as one sheet, face on (below), with its conventional cell outlined.

S16, with 64 atoms in the cell that was calculated:
P1; a 3.675, b 3.675, c 65.290, α 88.4, β 90.0, γ 60.0
Tb 0.409 0.744 0.926
Tb 0.043 0.481 0.825
Tb 0.360 0.847 0.776
Tb 0.089 0.379 0.976
Tb 0.329 0.913 0.676
Tb 0.294 0.984 0.576
Tb 0.611 0.351 0.526
Tb 0.012 0.546 0.725
Tb 0.577 0.418 0.426
Tb 0.194 0.165 0.326
Tb 0.511 0.531 0.276
Tb 0.261 0.052 0.476
Tb 0.480 0.596 0.176
Tb 0.121 0.314 0.076
Tb 0.772 0.013 0.026
Tb 0.162 0.230 0.226
H 0.751 0.056 0.961
H 0.032 0.503 0.792
H 0.743 0.077 0.926
H 0.708 0.150 0.821
H 0.022 0.524 0.760
H 0.420 0.717 0.969
H 0.693 0.181 0.775
H 0.438 0.681 0.025
H 0.080 0.401 0.941
H 0.371 0.824 0.810
H 0.001 0.570 0.691
H 0.283 0.007 0.542
H 0.664 0.244 0.680
H 0.959 0.654 0.572
H 0.272 0.028 0.510
H 0.340 0.890 0.710
H 0.944 0.685 0.526
H 0.350 0.869 0.741
H 0.678 0.213 0.726
H 0.622 0.328 0.561
H 0.249 0.075 0.441
H 0.183 0.187 0.292
H 0.912 0.749 0.430
H 0.860 0.834 0.322
H 0.173 0.208 0.260
H 0.589 0.396 0.460
H 0.845 0.865 0.275
H 0.599 0.374 0.492
H 0.928 0.718 0.477
H 0.522 0.508 0.311
H 0.151 0.253 0.191
H 0.110 0.337 0.042
H 0.815 0.927 0.180
H 0.783 0.991 0.061
H 0.100 0.357 0.010
H 0.491 0.574 0.210
H 0.761 0.035 0.992
H 0.500 0.553 0.241
H 0.829 0.897 0.226
H 0.453 0.650 0.072
Cl 0.067 0.429 0.899
Cl 0.385 0.796 0.853
Cl 0.987 0.598 0.648
Cl 0.636 0.300 0.603
Cl 0.235 0.103 0.399
Cl 0.537 0.480 0.353
Cl 0.138 0.281 0.149
Cl 0.797 0.963 0.103
Tb has 9 to 11 H/Cl at 2.12–2.78 Å (uncounted ones from 2.77).
Volume 11.93 Å³/atom. Energy +8.9 meV/atom.
By those neighbours, the Tb polyhedra share corners, edges and faces with one another and form sheets. All the bonds between cations and anions together form sheets.

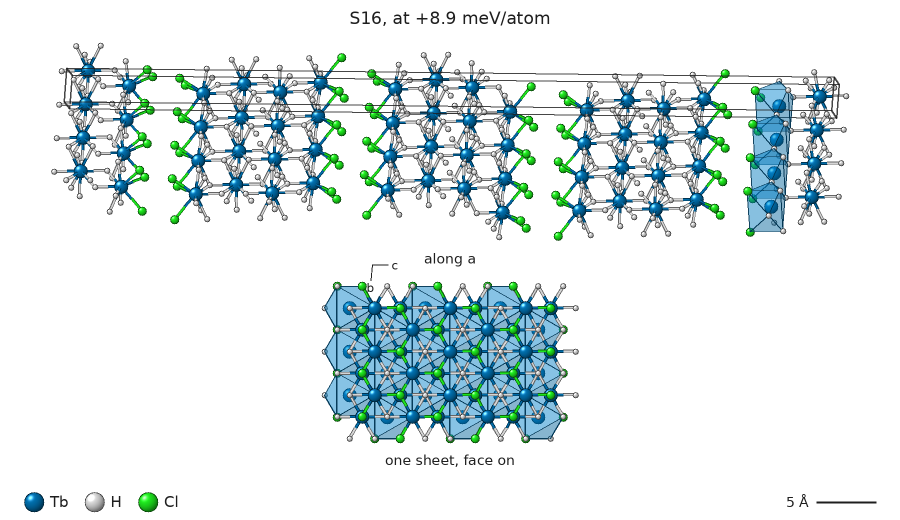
S16, at +8.9 meV/atom, seen along a (above) and as one sheet, face on (below), with its conventional cell outlined. Polyhedra are drawn round Tb where four to nine neighbours enclose it.

S17, with 48 atoms in the cell that was calculated:
Cm; a 6.375, b 11.041, c 16.313, α 90.0, β 97.5, γ 90.0
Tb 4b 0.490 0.341 0.496
Tb 2a 0.895 0.000 0.685
Tb 4b 0.630 0.334 0.893
Tb 4b 0.598 0.166 0.297
Tb 4b 0.398 0.833 0.696
Tb 2a 0.096 0.000 0.297
Tb 2a 0.513 0.000 0.496
Tb 2a 0.632 0.000 0.893
H 4b 0.589 0.330 0.757
H 2a 0.816 0.000 0.451
H 2a 0.943 0.000 0.829
H 4b 0.557 0.319 0.629
H 4b 0.738 0.164 0.708
H 4b 0.742 0.113 0.567
H 4b 0.635 0.177 0.437
H 2a 0.765 0.000 0.298
H 4b 0.446 0.338 0.357
H 4b 0.792 0.167 0.879
H 4b 0.345 0.833 0.536
H 4b 0.444 0.833 0.832
H 2a 0.231 0.000 0.708
H 2a 0.081 0.000 0.567
H 2a 0.165 0.000 0.437
H 4b 0.272 0.833 0.319
H 2a 0.294 0.000 0.879
H 2a 0.579 0.000 0.757
H 2a 0.513 0.000 0.629
H 2a 0.462 0.000 0.357
Cl 4b 0.501 0.167 0.003
Cl 4b 0.398 0.330 0.187
Cl 2a 0.001 0.000 0.003
Cl 2a 0.387 0.000 0.187
Tb has 10 to 13 H/Cl at 2.11–2.78 Å.
Volume 11.86 Å³/atom. Energy +9.4 meV/atom.
By those neighbours, the Tb polyhedra share edges and faces with one another and form sheets. All the bonds between cations and anions together form sheets.

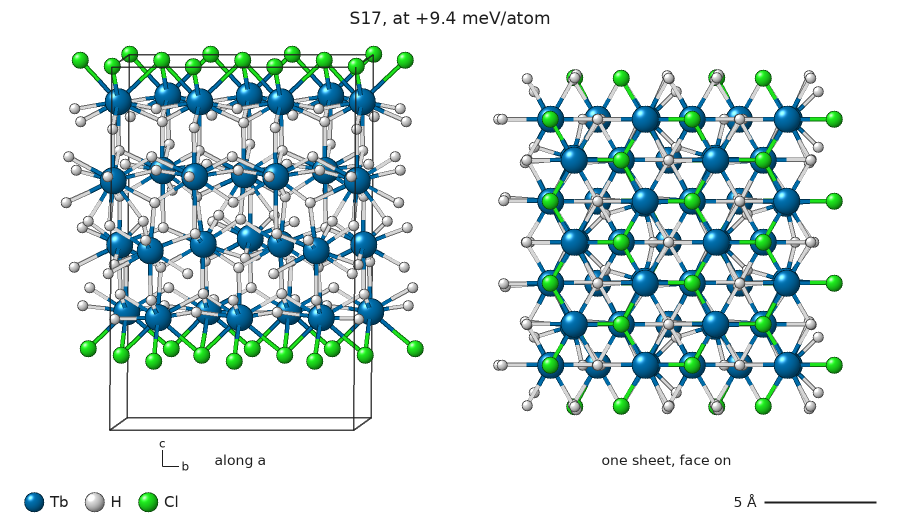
S17, at +9.4 meV/atom, seen along a (left) and as one sheet, face on (right), with its conventional cell outlined.

S18, with 64 atoms in the cell that was calculated:
P1; a 3.674, b 3.674, c 65.006, α 89.1, β 89.1, γ 60.0
Tb 0.651 0.668 0.072
Tb 0.491 0.477 0.174
Tb 0.816 0.799 0.224
Tb 0.326 0.346 0.022
Tb 0.798 0.779 0.324
Tb 0.765 0.767 0.424
Tb 0.089 0.091 0.474
Tb 0.474 0.455 0.274
Tb 0.071 0.074 0.575
Tb 0.708 0.738 0.676
Tb 0.031 0.064 0.726
Tb 0.747 0.749 0.525
Tb 0.013 0.046 0.826
Tb 0.007 0.037 0.926
Tb 0.667 0.692 0.974
Tb 0.689 0.722 0.776
H 0.320 0.338 0.056
H 0.486 0.469 0.208
H 0.985 0.002 0.069
H 0.157 0.143 0.178
H 0.480 0.462 0.240
H 0.656 0.676 0.038
H 0.150 0.132 0.224
H 0.661 0.684 0.007
H 0.991 0.012 0.027
H 0.822 0.807 0.189
H 0.468 0.448 0.309
H 0.758 0.761 0.458
H 0.132 0.113 0.320
H 0.431 0.433 0.429
H 0.753 0.755 0.490
H 0.804 0.785 0.290
H 0.422 0.424 0.475
H 0.810 0.792 0.258
H 0.141 0.122 0.274
H 0.095 0.098 0.440
H 0.740 0.743 0.560
H 0.701 0.733 0.710
H 0.405 0.408 0.571
H 0.374 0.404 0.680
H 0.695 0.728 0.741
H 0.077 0.080 0.541
H 0.364 0.397 0.726
H 0.083 0.085 0.509
H 0.413 0.416 0.524
H 0.038 0.069 0.691
H 0.682 0.716 0.811
H 0.002 0.030 0.959
H 0.347 0.381 0.822
H 0.673 0.703 0.934
H 0.998 0.023 0.990
H 0.019 0.052 0.792
H 0.332 0.357 0.983
H 0.025 0.058 0.760
H 0.355 0.389 0.776
H 0.338 0.368 0.942
Cl 0.313 0.328 0.099
Cl 0.829 0.816 0.146
Cl 0.460 0.440 0.352
Cl 0.103 0.105 0.397
Cl 0.732 0.736 0.602
Cl 0.046 0.076 0.648
Cl 0.675 0.708 0.854
Cl 0.345 0.376 0.899
Tb has 10 or 11 H/Cl at 2.12–2.78 Å (uncounted ones from 2.58).
Volume 11.87 Å³/atom. Energy +9.6 meV/atom.
By those neighbours, the Tb polyhedra share corners, edges and faces with one another and form sheets. All the bonds between cations and anions together form sheets.

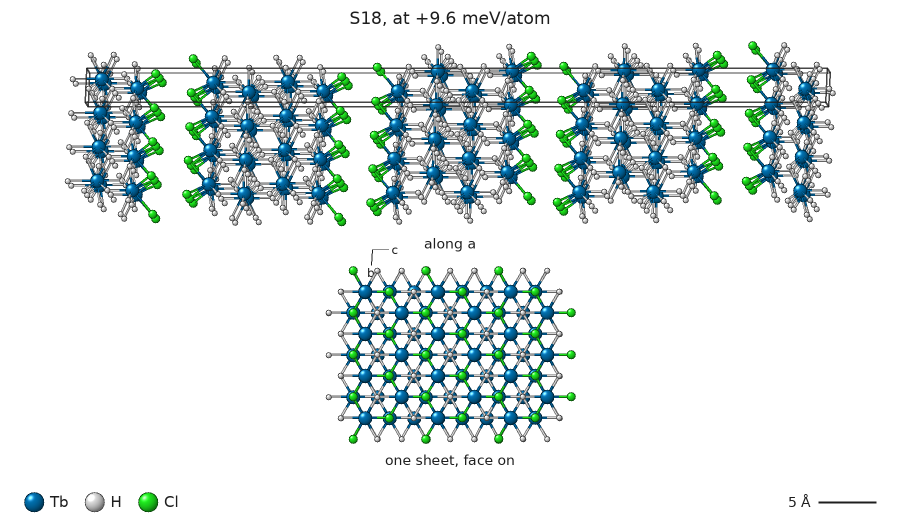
S18, at +9.6 meV/atom, seen along a (above) and as one sheet, face on (below), with its conventional cell outlined.

S19, with 48 atoms in the cell that was calculated:
P1; a 6.371, b 6.376, c 16.511, α 91.8, β 97.5, γ 120.0
Tb 0.210 0.913 0.760
Tb 0.009 0.446 0.363
Tb 0.576 0.380 0.167
Tb 0.760 0.497 0.562
Tb 0.873 0.245 0.760
Tb 0.676 0.780 0.363
Tb 0.244 0.716 0.167
Tb 0.442 0.861 0.562
Tb 0.541 0.576 0.760
Tb 0.348 0.117 0.374
Tb 0.912 0.048 0.167
Tb 0.124 0.179 0.562
H 0.585 0.053 0.181
H 0.464 0.194 0.607
H 0.088 0.499 0.522
H 0.540 0.244 0.758
H 0.665 0.109 0.351
H 0.738 0.498 0.429
H 0.188 0.225 0.699
H 0.118 0.845 0.620
H 0.941 0.401 0.227
H 0.651 0.433 0.302
H 0.251 0.387 0.181
H 0.755 0.832 0.522
H 0.406 0.381 0.491
H 0.197 0.571 0.738
H 0.336 0.438 0.351
H 0.375 0.772 0.429
H 0.834 0.548 0.699
H 0.824 0.198 0.620
H 0.608 0.735 0.227
H 0.312 0.753 0.302
H 0.917 0.718 0.181
H 0.632 0.155 0.491
H 0.180 0.930 0.491
H 0.864 0.904 0.738
H 0.008 0.780 0.351
H 0.012 0.135 0.429
H 0.511 0.902 0.699
H 0.471 0.552 0.620
H 0.276 0.069 0.231
H 0.972 0.093 0.302
Cl 0.189 0.012 0.057
Cl 0.256 0.281 0.869
Cl 0.856 0.345 0.057
Cl 0.937 0.621 0.869
Cl 0.522 0.678 0.058
Cl 0.596 0.941 0.869
Tb has 10 or 13 H/Cl at 2.11–2.78 Å (uncounted ones from 2.58).
Volume 11.93 Å³/atom. Energy +10.2 meV/atom.
By those neighbours, the Tb polyhedra share corners, edges and faces with one another and form sheets. All the bonds between cations and anions together form sheets.

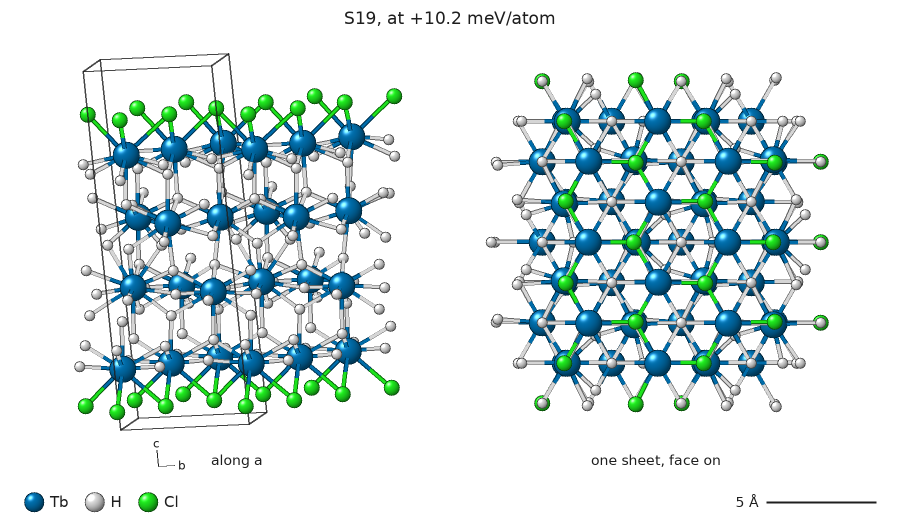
S19, at +10.2 meV/atom, seen along a (left) and as one sheet, face on (right), with its conventional cell outlined.

S20, with 64 atoms in the cell that was calculated:
P1; a 3.676, b 3.676, c 65.203, α 91.6, β 90.0, γ 120.0
Tb 0.631 0.981 0.296
Tb 0.989 0.696 0.371
Tb 0.682 0.077 0.445
Tb 0.946 0.613 0.246
Tb 0.714 0.141 0.544
Tb 0.738 0.194 0.644
Tb 0.421 0.560 0.694
Tb 0.031 0.776 0.494
Tb 0.453 0.626 0.794
Tb 0.810 0.361 0.895
Tb 0.493 0.728 0.944
Tb 0.770 0.259 0.744
Tb 0.528 0.796 0.044
Tb 0.911 0.545 0.145
Tb 0.595 0.912 0.195
Tb 0.844 0.428 0.995
H 0.958 0.636 0.279
H 0.297 0.313 0.295
H 0.324 0.364 0.374
H 0.020 0.753 0.459
H 0.607 0.935 0.229
H 0.349 0.412 0.447
H 0.279 0.279 0.245
H 0.969 0.657 0.310
H 0.618 0.957 0.261
H 0.660 0.037 0.384
H 0.042 0.798 0.529
H 0.749 0.216 0.678
H 0.379 0.471 0.540
H 0.073 0.863 0.648
H 0.759 0.237 0.709
H 0.703 0.119 0.510
H 0.088 0.893 0.694
H 0.693 0.099 0.478
H 0.364 0.442 0.494
H 0.410 0.537 0.659
H 0.782 0.283 0.779
H 0.821 0.384 0.928
H 0.119 0.957 0.789
H 0.145 0.031 0.899
H 0.832 0.405 0.960
H 0.442 0.603 0.760
H 0.160 0.061 0.945
H 0.432 0.582 0.728
H 0.103 0.926 0.743
H 0.482 0.705 0.910
H 0.856 0.452 0.029
H 0.922 0.568 0.179
H 0.193 0.127 0.040
H 0.583 0.888 0.160
H 0.933 0.589 0.211
H 0.516 0.772 0.011
H 0.261 0.245 0.196
H 0.505 0.751 0.979
H 0.177 0.094 0.994
H 0.245 0.214 0.149
Cl 0.005 0.725 0.416
Cl 0.647 0.010 0.343
Cl 0.056 0.825 0.571
Cl 0.396 0.509 0.616
Cl 0.796 0.311 0.821
Cl 0.468 0.677 0.867
Cl 0.871 0.481 0.072
Cl 0.568 0.860 0.118
Tb has 10 or 11 H/Cl at 2.12–3.03 Å.
Volume 11.92 Å³/atom. Energy +11.4 meV/atom.
By those neighbours, the Tb polyhedra share corners, edges and faces with one another and form sheets. All the bonds between cations and anions together form sheets.

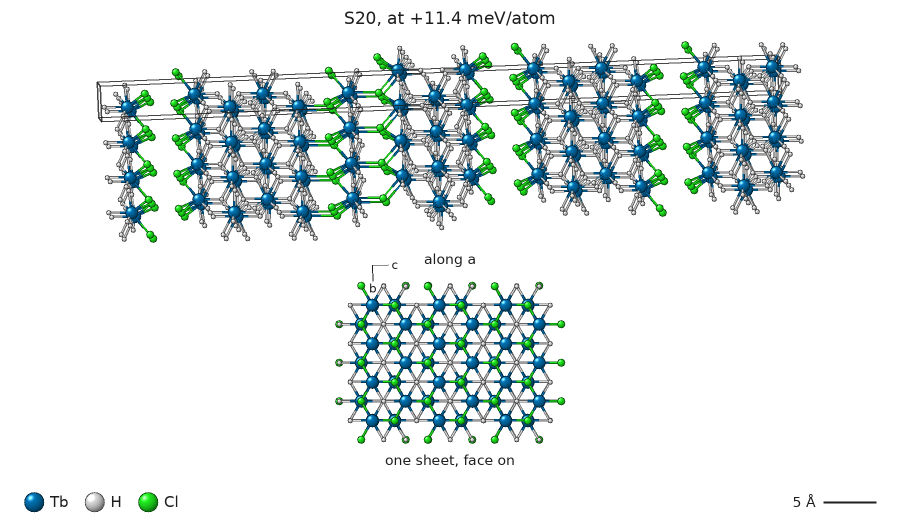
S20, at +11.4 meV/atom, seen along a (above) and as one sheet, face on (below), with its conventional cell outlined.

S21, with 64 atoms in the cell that was calculated:
P1; a 3.676, b 3.676, c 65.227, α 90.1, β 91.5, γ 120.0
Tb 0.227 0.620 0.314
Tb 0.597 0.314 0.389
Tb 0.292 0.664 0.439
Tb 0.531 0.269 0.265
Tb 0.353 0.697 0.539
Tb 0.430 0.733 0.639
Tb 0.129 0.084 0.689
Tb 0.656 0.348 0.489
Tb 0.193 0.116 0.789
Tb 0.270 0.128 0.889
Tb 0.969 0.477 0.938
Tb 0.495 0.767 0.739
Tb 0.036 0.511 0.038
Tb 0.456 0.224 0.139
Tb 0.154 0.575 0.189
Tb 0.336 0.161 0.989
H 0.550 0.281 0.297
H 0.616 0.325 0.423
H 0.893 0.954 0.314
H 0.933 0.982 0.393
H 0.635 0.336 0.455
H 0.959 0.998 0.439
H 0.867 0.937 0.268
H 0.568 0.292 0.328
H 0.207 0.608 0.279
H 0.273 0.652 0.404
H 0.677 0.359 0.524
H 0.452 0.745 0.673
H 0.017 0.029 0.535
H 0.766 0.401 0.643
H 0.472 0.756 0.704
H 0.332 0.686 0.505
H 0.796 0.417 0.689
H 0.313 0.676 0.473
H 0.989 0.014 0.489
H 0.106 0.072 0.654
H 0.517 0.778 0.774
H 0.292 0.139 0.922
H 0.857 0.448 0.785
H 0.606 0.796 0.893
H 0.313 0.149 0.954
H 0.171 0.105 0.755
H 0.636 0.811 0.939
H 0.151 0.095 0.723
H 0.828 0.433 0.738
H 0.946 0.466 0.904
H 0.359 0.173 0.023
H 0.477 0.236 0.172
H 0.700 0.843 0.034
H 0.792 0.892 0.143
H 0.497 0.247 0.204
H 0.014 0.499 0.005
H 0.821 0.908 0.189
H 0.992 0.489 0.973
H 0.669 0.827 0.988
H 0.132 0.563 0.154
Cl 0.181 0.593 0.236
Cl 0.248 0.638 0.361
Cl 0.704 0.373 0.566
Cl 0.079 0.057 0.612
Cl 0.544 0.791 0.816
Cl 0.919 0.453 0.861
Cl 0.387 0.187 0.066
Cl 0.105 0.548 0.112
Tb has 10 or 11 H/Cl at 2.12–3.08 Å.
Volume 11.92 Å³/atom. Energy +11.7 meV/atom.

S22, with 64 atoms in the cell that was calculated:
P1; a 3.676, b 3.676, c 65.265, α 88.4, β 88.4, γ 60.0
Tb 0.708 0.214 0.685
Tb 0.064 0.572 0.611
Tb 0.747 0.255 0.561
Tb 0.026 0.531 0.735
Tb 0.781 0.288 0.461
Tb 0.811 0.320 0.361
Tb 0.494 0.003 0.312
Tb 0.097 0.605 0.511
Tb 0.529 0.036 0.212
Tb 0.905 0.405 0.111
Tb 0.589 0.088 0.061
Tb 0.845 0.353 0.261
Tb 0.623 0.122 0.961
Tb 0.989 0.489 0.861
Tb 0.672 0.172 0.811
Tb 0.939 0.438 0.011
H 0.036 0.542 0.702
H 0.075 0.583 0.577
H 0.374 0.881 0.686
H 0.399 0.906 0.608
H 0.086 0.593 0.546
H 0.414 0.922 0.561
H 0.360 0.865 0.732
H 0.046 0.552 0.672
H 0.697 0.202 0.721
H 0.736 0.243 0.596
H 0.109 0.616 0.476
H 0.822 0.331 0.328
H 0.446 0.953 0.465
H 0.146 0.655 0.357
H 0.833 0.342 0.296
H 0.769 0.277 0.495
H 0.161 0.670 0.311
H 0.759 0.266 0.527
H 0.431 0.938 0.512
H 0.483 0.992 0.346
H 0.857 0.364 0.227
H 0.916 0.416 0.077
H 0.195 0.701 0.216
H 0.239 0.739 0.107
H 0.927 0.427 0.046
H 0.518 0.025 0.245
H 0.255 0.755 0.061
H 0.506 0.014 0.277
H 0.178 0.686 0.262
H 0.577 0.076 0.096
H 0.951 0.450 0.976
H 0.000 0.499 0.827
H 0.288 0.787 0.965
H 0.324 0.823 0.857
H 0.010 0.510 0.796
H 0.612 0.110 0.995
H 0.338 0.839 0.811
H 0.601 0.100 0.027
H 0.273 0.771 0.012
H 0.661 0.160 0.845
Cl 0.684 0.188 0.763
Cl 0.722 0.229 0.639
Cl 0.123 0.630 0.434
Cl 0.468 0.978 0.389
Cl 0.872 0.378 0.184
Cl 0.562 0.062 0.138
Cl 0.966 0.464 0.934
Cl 0.647 0.146 0.888
Tb has 10 or 11 H/Cl at 2.12–3.08 Å.
Volume 11.93 Å³/atom. Energy +11.7 meV/atom.

S23, with 32 atoms in the cell that was calculated:
P1; a 3.672, b 3.672, c 32.530, α 90.1, β 90.0, γ 120.0
Tb 0.112 0.963 0.380
Tb 0.110 0.960 0.179
Tb 0.775 0.291 0.079
Tb 0.778 0.295 0.280
Tb 0.443 0.624 0.878
Tb 0.109 0.955 0.681
Tb 0.776 0.287 0.581
Tb 0.776 0.290 0.778
H 0.442 0.625 0.088
H 0.445 0.628 0.279
H 0.111 0.961 0.248
H 0.779 0.296 0.349
H 0.443 0.626 0.180
H 0.777 0.294 0.211
H 0.446 0.630 0.371
H 0.109 0.958 0.110
H 0.776 0.292 0.147
H 0.442 0.621 0.588
H 0.109 0.956 0.765
H 0.443 0.623 0.748
H 0.110 0.957 0.869
H 0.443 0.622 0.673
H 0.776 0.289 0.711
H 0.776 0.290 0.848
H 0.443 0.623 0.811
H 0.109 0.954 0.613
H 0.776 0.288 0.649
H 0.112 0.962 0.312
Cl 0.108 0.957 0.024
Cl 0.779 0.297 0.434
Cl 0.109 0.954 0.527
Cl 0.776 0.291 0.933
Tb has 10 or 11 H/Cl at 2.12–2.77 Å (uncounted ones from 2.72).
Volume 11.87 Å³/atom. Energy +12.3 meV/atom.

S24, with 48 atoms in the cell that was calculated:
P1; a 3.671, b 3.671, c 48.756, α 90.0, β 87.9, γ 60.0
Tb 0.203 0.857 0.234
Tb 0.826 0.546 0.300
Tb 0.290 0.804 0.099
Tb 0.668 0.115 0.033
Tb 0.308 0.300 0.567
Tb 0.933 0.987 0.632
Tb 0.741 0.587 0.432
Tb 0.117 0.900 0.367
Tb 0.756 0.071 0.899
Tb 0.379 0.759 0.966
Tb 0.846 0.029 0.765
Tb 0.222 0.341 0.698
H 0.856 0.531 0.254
H 0.173 0.872 0.279
H 0.960 0.469 0.094
H 0.320 0.789 0.054
H 0.348 0.775 0.012
H 0.493 0.212 0.300
H 0.533 0.192 0.239
H 0.146 0.886 0.322
H 0.637 0.131 0.079
H 0.001 0.448 0.032
H 0.968 0.971 0.578
H 0.629 0.640 0.586
H 0.420 0.248 0.413
H 0.770 0.573 0.388
H 0.797 0.560 0.346
H 0.595 0.655 0.637
H 0.279 0.314 0.611
H 0.252 0.327 0.653
H 0.081 0.917 0.421
H 0.454 0.232 0.362
H 0.409 0.744 0.919
H 0.726 0.086 0.944
H 0.516 0.694 0.760
H 0.875 0.014 0.720
H 0.903 0.001 0.677
H 0.045 0.426 0.966
H 0.086 0.406 0.904
H 0.698 0.100 0.987
H 0.192 0.356 0.745
H 0.556 0.674 0.699
Cl 0.894 0.512 0.197
Cl 0.599 0.150 0.136
Cl 0.666 0.622 0.530
Cl 0.383 0.266 0.469
Cl 0.447 0.725 0.862
Cl 0.155 0.374 0.802
Tb has 10 or 11 H/Cl at 2.12–2.78 Å (uncounted ones from 2.61).
Volume 11.85 Å³/atom. Energy +12.4 meV/atom.

S25, with 64 atoms in the cell that was calculated:
P1; a 3.676, b 3.676, c 65.203, α 90.0, β 90.0, γ 60.0
Tb 0.870 0.871 0.915
Tb 0.539 0.536 0.839
Tb 0.873 0.869 0.790
Tb 0.537 0.538 0.965
Tb 0.875 0.870 0.690
Tb 0.878 0.876 0.590
Tb 0.212 0.210 0.540
Tb 0.541 0.536 0.740
Tb 0.210 0.213 0.415
Tb 0.209 0.207 0.315
Tb 0.542 0.540 0.266
Tb 0.877 0.879 0.464
Tb 0.542 0.540 0.166
Tb 0.538 0.538 0.066
Tb 0.871 0.872 0.016
Tb 0.209 0.207 0.215
H 0.537 0.538 0.932
H 0.540 0.536 0.806
H 0.203 0.204 0.916
H 0.206 0.202 0.836
H 0.540 0.536 0.774
H 0.870 0.871 0.950
H 0.207 0.203 0.790
H 0.870 0.871 0.982
H 0.537 0.537 0.901
H 0.203 0.205 0.966
H 0.873 0.869 0.825
H 0.541 0.537 0.705
H 0.878 0.876 0.557
H 0.208 0.204 0.694
H 0.545 0.542 0.586
H 0.878 0.876 0.526
H 0.874 0.870 0.724
H 0.545 0.543 0.540
H 0.874 0.870 0.755
H 0.208 0.203 0.740
H 0.212 0.209 0.575
H 0.543 0.546 0.419
H 0.209 0.207 0.282
H 0.877 0.879 0.431
H 0.876 0.874 0.311
H 0.209 0.207 0.250
H 0.210 0.212 0.450
H 0.876 0.873 0.265
H 0.543 0.546 0.462
H 0.542 0.540 0.300
H 0.209 0.206 0.181
H 0.538 0.538 0.032
H 0.876 0.873 0.170
H 0.205 0.205 0.062
H 0.537 0.538 0.000
H 0.543 0.540 0.200
H 0.204 0.205 0.015
H 0.543 0.540 0.231
H 0.876 0.873 0.216
H 0.871 0.872 0.051
Cl 0.872 0.869 0.867
Cl 0.541 0.537 0.663
Cl 0.211 0.209 0.617
Cl 0.210 0.212 0.492
Cl 0.877 0.879 0.388
Cl 0.542 0.541 0.343
Cl 0.209 0.206 0.138
Cl 0.872 0.872 0.093
Tb has 10 or 11 H/Cl at 2.12–3.12 Å.
Volume 11.92 Å³/atom. Energy +12.5 meV/atom.

S26, with 48 atoms in the cell that was calculated:
P1; a 6.373, b 6.373, c 16.829, α 83.2, β 86.5, γ 60.0
Tb 0.587 0.507 0.752
Tb 0.592 0.960 0.365
Tb 0.928 0.685 0.175
Tb 0.939 0.566 0.559
Tb 0.924 0.838 0.752
Tb 0.925 0.293 0.365
Tb 0.260 0.017 0.175
Tb 0.257 0.884 0.559
Tb 0.256 0.175 0.752
Tb 0.258 0.623 0.376
Tb 0.593 0.353 0.175
Tb 0.575 0.248 0.559
H 0.926 0.015 0.188
H 0.257 0.553 0.603
H 0.591 0.912 0.520
H 0.256 0.507 0.750
H 0.930 0.959 0.354
H 0.895 0.607 0.430
H 0.579 0.202 0.693
H 0.610 0.549 0.616
H 0.593 0.000 0.233
H 0.919 0.645 0.306
H 0.260 0.347 0.188
H 0.924 0.245 0.520
H 0.258 0.362 0.489
H 0.589 0.846 0.731
H 0.258 0.301 0.354
H 0.258 0.969 0.430
H 0.933 0.525 0.693
H 0.903 0.902 0.616
H 0.926 0.334 0.233
H 0.259 0.985 0.306
H 0.594 0.681 0.188
H 0.032 0.814 0.490
H 0.484 0.588 0.489
H 0.923 0.180 0.731
H 0.587 0.630 0.354
H 0.621 0.244 0.429
H 0.256 0.848 0.693
H 0.257 0.195 0.616
H 0.260 0.666 0.237
H 0.599 0.305 0.306
Cl 0.261 0.718 0.068
Cl 0.595 0.133 0.858
Cl 0.595 0.051 0.068
Cl 0.914 0.474 0.858
Cl 0.928 0.384 0.068
Cl 0.255 0.815 0.858
Tb has 10 or 13 H/Cl at 2.11–2.78 Å (uncounted ones from 2.58).
Volume 12.24 Å³/atom. Energy +12.6 meV/atom.

S27, with 64 atoms in the cell that was calculated:
Cm; a 6.366, b 3.675, c 65.253, α 90.0, β 91.9, γ 90.0
Tb 2a 0.763 0.000 0.909
Tb 2a 0.068 0.000 0.833
Tb 2a 0.717 0.000 0.783
Tb 2a 0.113 0.000 0.959
Tb 2a 0.183 0.500 0.683
Tb 2a 0.150 0.500 0.583
Tb 2a 0.300 0.000 0.533
Tb 2a 0.033 0.000 0.733
Tb 2a 0.267 0.000 0.433
Tb 2a 0.070 0.500 0.333
Tb 2a 0.220 0.000 0.283
Tb 2a 0.117 0.500 0.483
Tb 2a 0.679 0.500 0.159
Tb 2a 0.647 0.500 0.059
Tb 2a 0.297 0.500 0.009
Tb 2a 0.037 0.500 0.233
H 2a 0.101 0.000 0.924
H 2a 0.056 0.000 0.799
H 2a 0.430 0.000 0.912
H 2a 0.401 0.000 0.832
H 2a 0.045 0.000 0.767
H 2a 0.774 0.000 0.943
H 2a 0.384 0.000 0.783
H 2a 0.785 0.000 0.974
H 2a 0.740 0.000 0.848
H 2a 0.446 0.000 0.959
H 2a 0.729 0.000 0.817
H 2a 0.022 0.000 0.698
H 2a 0.139 0.500 0.549
H 2a 0.351 0.000 0.687
H 2a 0.482 0.500 0.579
H 2a 0.128 0.500 0.518
H 2a 0.695 0.000 0.717
H 2a 0.466 0.500 0.533
H 2a 0.705 0.000 0.748
H 2a 0.367 0.000 0.733
H 2a 0.312 0.000 0.568
H 2a 0.105 0.500 0.448
H 2a 0.058 0.500 0.299
H 2a 0.435 0.500 0.437
H 2a 0.401 0.500 0.329
H 2a 0.048 0.500 0.267
H 2a 0.278 0.000 0.467
H 2a 0.386 0.500 0.283
H 2a 0.288 0.000 0.499
H 2a 0.450 0.500 0.484
H 2a 0.231 0.000 0.317
H 2a 0.017 0.500 0.173
H 2a 0.635 0.500 0.025
H 2a 0.347 0.500 0.163
H 2a 0.979 0.500 0.054
H 2a 0.125 0.000 0.993
H 2a 0.963 0.500 0.008
H 2a 0.208 0.000 0.248
H 2a 0.371 0.500 0.237
H 2a 0.308 0.500 0.043
Cl 2a 0.086 0.000 0.881
Cl 2a 0.007 0.000 0.656
Cl 2a 0.326 0.000 0.610
Cl 2a 0.091 0.500 0.406
Cl 2a 0.245 0.000 0.360
Cl 2a 0.194 0.000 0.205
Cl 2a 0.003 0.500 0.131
Cl 2a 0.323 0.500 0.086
Tb has 10 or 11 H/Cl at 2.12–3.11 Å.
Volume 11.92 Å³/atom. Energy +12.6 meV/atom.

The lowest state's formation energy from the elements is -0.976 eV per atom. It lies at +0.6 meV/atom against the lowest mixture of the competing phases that were tried. At 0 K in this potential, Tb2H5Cl is unstable against decomposition into TbH3 and TbH2Cl. In this potential, at 100, 200, 300 and 450 K Tb2H5Cl is within 5 meV/atom of TbH2Cl and TbH3, which is taken as too close to call; at 600 K it is within 5 meV/atom of Tb2H5, TbH2Cl and H2 gas, which is taken as too close to call; at 750 K it is unstable, and would split into Tb2H5, TbH2Cl and H2 gas; at 900 K it is unstable, and would split into TbH2, TbHCl2 and H2 gas.
